# Bound pairs of defects: Tl2GaRhF6, polymorph S1

The nominal charges in Tl2GaRhF6 are Tl +1, Ga +1, Rh +3 and F -1.

Defects of opposite charge attract, and two antisites that undo each other can sit side by side. So the cheapest neutral exchanges or pairs of vacancies were put in one cell and relaxed, the first on its chosen site and the second on the nearest site of its kind. A vacancy near its own interstitial wasn't tried. Such a pair may heal, but where it doesn't it can be much cheaper than the two apart. Such a cell is neutral, but its dipole still meets its images. That is taken away as for two point charges, of the size that the two have when apart, in the static permittivity, and half of it joins the error bar, taken at their nominal charges if those are larger.

The supercell of 80 atoms, the settings of VASP's r²SCAN+rVV10, the formation energy and the crystal's chemical potentials are those of the native point defects. There the perfect cell's energy was −1429.0665 eV, and HSE06's band edges gave E_v = 2.542 eV and a gap of 2.13 eV.

## The F vacancy with the Tl vacancy

The two sites are 2.58 Å apart in the perfect crystal. VASP printed this energy after each step of the relaxation, in eV, and then these last iterations.

```
   1 F= -.13651586E+04 E0= -.13651586E+04  d E =-.434224E-08
   1 F= -.13657667E+04 E0= -.13657666E+04  d E =-.136577E+04
   2 F= -.13657998E+04 E0= -.13657967E+04  d E =-.136580E+04
   3 F= -.13659116E+04 E0= -.13659097E+04  d E =-.136591E+04
   4 F= -.13658466E+04 E0= -.13658465E+04  d E =-.136585E+04
   5 F= -.13661208E+04 E0= -.13661178E+04  d E =-.136612E+04
   6 F= -.13660727E+04 E0= -.13660708E+04  d E =-.136607E+04
   7 F= -.13662326E+04 E0= -.13662292E+04  d E =-.136623E+04
   8 F= -.13662728E+04 E0= -.13662697E+04  d E =-.136627E+04
   9 F= -.13662390E+04 E0= -.13662362E+04  d E =-.136624E+04
  10 F= -.13663031E+04 E0= -.13662997E+04  d E =-.136630E+04
  11 F= -.13663223E+04 E0= -.13663191E+04  d E =-.136632E+04
  12 F= -.13663425E+04 E0= -.13663389E+04  d E =-.136634E+04
  13 F= -.13663611E+04 E0= -.13663569E+04  d E =-.136636E+04
  14 F= -.13663127E+04 E0= -.13663091E+04  d E =-.136631E+04
  15 F= -.13663894E+04 E0= -.13663851E+04  d E =-.136639E+04
  16 F= -.13663669E+04 E0= -.13663626E+04  d E =-.136637E+04
  17 F= -.13663931E+04 E0= -.13663891E+04  d E =-.136639E+04
  18 F= -.13663774E+04 E0= -.13663738E+04  d E =-.136638E+04
  19 F= -.13663848E+04 E0= -.13663810E+04  d E =-.136638E+04
  20 F= -.13664091E+04 E0= -.13664050E+04  d E =-.136641E+04
  21 F= -.13665173E+04 E0= -.13665173E+04  d E =-.136652E+04
  22 F= -.13665661E+04 E0= -.13665661E+04  d E =-.136657E+04
  23 F= -.13667580E+04 E0= -.13667580E+04  d E =-.136676E+04
  24 F= -.13670057E+04 E0= -.13670057E+04  d E =-.136701E+04
  25 F= -.13671514E+04 E0= -.13671514E+04  d E =-.136715E+04
  26 F= -.13673629E+04 E0= -.13673629E+04  d E =-.136736E+04
  27 F= -.13674417E+04 E0= -.13674417E+04  d E =-.136744E+04
  28 F= -.13675371E+04 E0= -.13675371E+04  d E =-.136754E+04
  29 F= -.13676228E+04 E0= -.13676228E+04  d E =-.136762E+04
  30 F= -.13676849E+04 E0= -.13676849E+04  d E =-.136768E+04
  31 F= -.13677445E+04 E0= -.13677445E+04  d E =-.136774E+04
  32 F= -.13678140E+04 E0= -.13678140E+04  d E =-.136781E+04
  33 F= -.13678847E+04 E0= -.13678847E+04  d E =-.136788E+04
  34 F= -.13679417E+04 E0= -.13679417E+04  d E =-.136794E+04
  35 F= -.13679876E+04 E0= -.13679876E+04  d E =-.136799E+04
  36 F= -.13680265E+04 E0= -.13680265E+04  d E =-.136803E+04
  37 F= -.13680477E+04 E0= -.13680477E+04  d E =-.136805E+04
  38 F= -.13680851E+04 E0= -.13680851E+04  d E =-.136809E+04
  39 F= -.13680900E+04 E0= -.13680900E+04  d E =-.136809E+04
  40 F= -.13681219E+04 E0= -.13681219E+04  d E =-.136812E+04
  41 F= -.13681345E+04 E0= -.13681345E+04  d E =-.136813E+04
  42 F= -.13681420E+04 E0= -.13681420E+04  d E =-.136814E+04
  43 F= -.13681523E+04 E0= -.13681523E+04  d E =-.136815E+04
  44 F= -.13681616E+04 E0= -.13681616E+04  d E =-.136816E+04
  45 F= -.13681600E+04 E0= -.13681600E+04  d E =-.136816E+04
  46 F= -.13681742E+04 E0= -.13681742E+04  d E =-.136817E+04
  47 F= -.13681598E+04 E0= -.13681598E+04  d E =-.136816E+04
  48 F= -.13681865E+04 E0= -.13681865E+04  d E =-.136819E+04
  49 F= -.13681892E+04 E0= -.13681892E+04  d E =-.136819E+04
  50 F= -.13681960E+04 E0= -.13681960E+04  d E =-.136820E+04
  51 F= -.13681918E+04 E0= -.13681918E+04  d E =-.136819E+04
  52 F= -.13682159E+04 E0= -.13682159E+04  d E =-.136822E+04
  53 F= -.13682233E+04 E0= -.13682233E+04  d E =-.136822E+04
  54 F= -.13682328E+04 E0= -.13682328E+04  d E =-.136823E+04
  55 F= -.13682416E+04 E0= -.13682416E+04  d E =-.136824E+04
  56 F= -.13682526E+04 E0= -.13682526E+04  d E =-.136825E+04
  57 F= -.13682234E+04 E0= -.13682234E+04  d E =-.136822E+04
  58 F= -.13682653E+04 E0= -.13682653E+04  d E =-.136827E+04
  59 F= -.13682449E+04 E0= -.13682449E+04  d E =-.136824E+04
   1 F= -.13682662E+04 E0= -.13682662E+04  d E =-.344071E-33

       N       E                     dE             d eps       ncg     rms          rms(c)
DAV:   1    -0.136826618660E+04   -0.13683E+04   -0.26988E-04   400   0.388E-02    0.584E-02
DAV:   2    -0.136826619111E+04   -0.45141E-05   -0.63722E-05   376   0.192E-02    0.508E-02
DAV:   3    -0.136826618820E+04    0.29154E-05   -0.20308E-05   376   0.120E-02
   1 F= -.13682662E+04 E0= -.13682662E+04  d E =-.344071E-33

  free  energy   TOTEN  =     -1368.26618820 eV
  energy  without entropy=    -1368.26618820  energy(sigma->0) =    -1368.26618820
```

With the other k-point the same atoms gave this.

```
   1 F= -.13682926E+04 E0= -.13682926E+04  d E =-.159579E-28
```

Among the native defects, the two relaxed states gave these values.

| State | E_defect − E_perfect (eV) | Far atoms' constant (V) | E_corr (eV) | E_f against the pure elements, at E_F = 0 (eV) |
|---|---|---|---|---|
| F vacancy at +1 | 3.116 | 0.041 | 0.095 | 2.90 |
| Tl vacancy at −1 | 57.470 | 0.217 | 0.353 | 2.47 |

The pair's cell lies −1368.2662 − (−1429.0665) = 60.800 eV from the perfect one, and its largest force ended at 0.121 eV/Å. The relaxation and the second sampling of k took 179 min of wall time on 16 CPU cores. Far apart the two are cheapest at charges +1 and −1, where they cost (3.116) + (0.095) + (57.470) + (0.353) = 61.035 eV, counting each one's difference and its correction. Two such point charges attract by 0.421 eV among their images and by 0.411 eV alone, so +0.010 eV is added to the pair's cell. Their binding energy is 61.035 − (60.810) = 0.22 ± 0.10 eV, where a positive value means that they attract. The error bar covers the k-points, the corrections and the three relaxations, and leaves out strain between images and the functional. With the removed atoms returned to their reservoirs, the pair costs 1.50 eV when Tl-rich and 1.46 eV when Tl-poor.

## The Ga-on-Tl antisite with the Tl-on-Ga antisite

The two sites are 3.98 Å apart in the perfect crystal. VASP printed this energy after each step of the relaxation, in eV, and then these last iterations.

```
   1 F= -.14202823E+04 E0= -.14202823E+04  d E =-.157638E-14
   1 F= -.14249132E+04 E0= -.14249132E+04  d E =-.142491E+04
   2 F= -.14250411E+04 E0= -.14250411E+04  d E =-.142504E+04
   3 F= -.14252021E+04 E0= -.14252021E+04  d E =-.142520E+04
   4 F= -.14252434E+04 E0= -.14252434E+04  d E =-.142524E+04
   5 F= -.14252724E+04 E0= -.14252724E+04  d E =-.142527E+04
   6 F= -.14252661E+04 E0= -.14252661E+04  d E =-.142527E+04
   7 F= -.14253086E+04 E0= -.14253086E+04  d E =-.142531E+04
   8 F= -.14253022E+04 E0= -.14253022E+04  d E =-.142530E+04
   9 F= -.14253211E+04 E0= -.14253211E+04  d E =-.142532E+04
  10 F= -.14253169E+04 E0= -.14253169E+04  d E =-.142532E+04
  11 F= -.14253258E+04 E0= -.14253258E+04  d E =-.142533E+04
  12 F= -.14253249E+04 E0= -.14253249E+04  d E =-.142532E+04
  13 F= -.14253276E+04 E0= -.14253276E+04  d E =-.142533E+04
  14 F= -.14253265E+04 E0= -.14253265E+04  d E =-.142533E+04
  15 F= -.14253279E+04 E0= -.14253279E+04  d E =-.142533E+04
   1 F= -.14253271E+04 E0= -.14253271E+04  d E =-.725563E-32

       N       E                     dE             d eps       ncg     rms          rms(c)
...
DAV:   6    -0.142532937163E+04    0.27684E-02   -0.14458E-02   936   0.342E-01    0.378E-01
DAV:   7    -0.142532783535E+04    0.15363E-02   -0.20649E-02   840   0.399E-01    0.187E-01
DAV:   8    -0.142532762521E+04    0.21014E-03   -0.31042E-03   872   0.161E-01    0.163E-01
DAV:   9    -0.142532726006E+04    0.36514E-03   -0.14442E-03   720   0.131E-01    0.105E-01
DAV:  10    -0.142532707138E+04    0.18868E-03   -0.27820E-03   752   0.201E-01    0.611E-02
DAV:  11    -0.142532708331E+04   -0.11932E-04   -0.81584E-04   584   0.756E-02
   1 F= -.14253271E+04 E0= -.14253271E+04  d E =-.725563E-32

  free  energy   TOTEN  =     -1425.32708331 eV
  energy  without entropy=    -1425.32708331  energy(sigma->0) =    -1425.32708331
```

With the other k-point the same atoms gave this.

```
   1 F= -.14253432E+04 E0= -.14253432E+04  d E =-.303030E-12
```

Among the native defects, the two relaxed states gave these values.

| State | E_defect − E_perfect (eV) | Far atoms' constant (V) | E_corr (eV) | E_f against the pure elements, at E_F = 0 (eV) |
|---|---|---|---|---|
| Ga-on-Tl antisite at 0 | 41.547 | 0.000 | 0.000 | −0.24 |
| Tl-on-Ga antisite at 0 | −37.791 | 0.000 | 0.000 | 3.99 |

The pair's cell lies −1425.3271 − (−1429.0665) = 3.739 eV from the perfect one, and its largest force ended at 0.060 eV/Å. The relaxation and the second sampling of k took 20 min of wall time on 16 CPU cores. Far apart the two are cheapest at charges 0 and 0, where they cost (41.547) + (0.000) + (−37.791) + (0.000) = 3.755 eV, counting each one's difference and its correction. Their binding energy is 3.755 − (3.739) = 0.02 ± 0.03 eV, where a positive value means that they attract. The error bar covers the k-points, the corrections and the three relaxations, and leaves out strain between images and the functional. An exchange adds and removes nothing, so the pair costs 3.74 eV under any conditions.

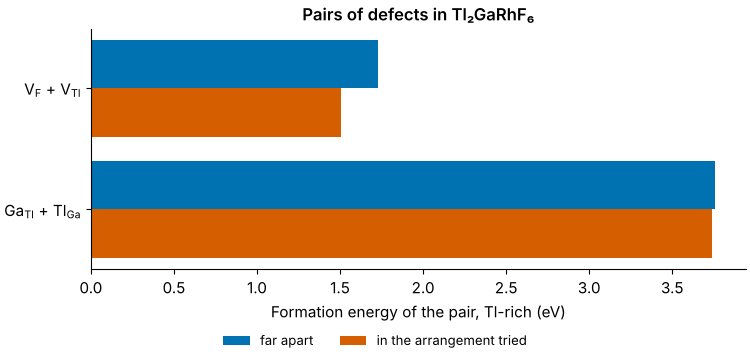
Each neutral pair's formation energy with its two defects far apart, and with the second on the nearest site of its kind to the first one's chosen site, which needn't be the closest pair in the crystal. The difference is their binding energy. A subscript is the site. The condition matters only to a pair of vacancies.

One arrangement of each pair was tried: the first defect on its chosen site, and the second on the nearest to that, which needn't be its own best. Another may bind more strongly.
